# The orderings of Cs2SrRhCl7 on framework F3

The nominal charges in Cs2SrRhCl7 are Cs +1, Sr +2, Rh +3 and Cl -1. This lists ways in which its elements can be arranged on one framework, each relaxed, atoms and cell together. These energies come from a learned interatomic potential, not from DFT, and are for static structures at zero pressure.

Framework F3 was taken from state S9. In its cell of 44 atoms, Sr and Cs share sites, which gives 495 arrangements. With the shared sites taken as alike it has space group C2/m, and 4 symmetry operations map the cell on itself. Symmetry leaves 135 distinct ones, and all were relaxed. In 67 the atoms left the framework as they relaxed.

The mean cell, in Å and degrees: a 9.602, b 9.751, c 14.503, α 96.5, β 109.6, γ 90.5
Its other atoms, in fractional coordinates:
Rh 0.346 0.026 0.183
Rh 0.650 0.966 0.814
Rh 0.847 0.539 0.195
Rh 0.158 0.468 0.809
Cl 0.917 0.470 0.814
Cl 0.943 0.574 0.371
Cl 0.266 0.998 0.011
Cl 0.855 0.006 0.501
Cl 0.653 0.207 0.822
Cl 0.101 0.023 0.182
Cl 0.896 0.966 0.818
Cl 0.338 0.786 0.177
Cl 0.254 0.502 0.980
Cl 0.147 0.999 0.493
Cl 0.353 0.266 0.187
Cl 0.566 0.949 0.639
Cl 0.161 0.229 0.813
Cl 0.590 0.027 0.185
Cl 0.405 0.965 0.810
Cl 0.429 0.047 0.358
Cl 0.751 0.513 0.024
Cl 0.536 0.360 0.568
Cl 0.159 0.707 0.808
Cl 0.606 0.534 0.197
Cl 0.398 0.468 0.805
Cl 0.846 0.300 0.194
Cl 0.730 0.985 0.986
Cl 0.449 0.644 0.429
Cl 0.846 0.777 0.193
Cl 0.063 0.430 0.633
Cl 0.647 0.726 0.810
Cl 0.088 0.543 0.191
The shared sites:
1 0.328 0.188 0.655
2 0.826 0.190 0.664
3 0.668 0.813 0.348
4 0.176 0.815 0.338
5 0.196 0.312 0.362
6 0.493 0.746 0.990
7 0.994 0.751 0.992
8 0.685 0.305 0.370
9 0.812 0.690 0.636
10 0.320 0.686 0.628
11 0.003 0.254 0.005
12 0.508 0.252 0.013

Each line gives the elements on the shared sites in that order, the space group before relaxing if it isn't P1, the number of arrangements that symmetry makes the same as this one, the relaxed volume in Å³/atom, and the energy in meV per atom above the lowest state of Cs2SrRhCl7 that the search found. These are the 100 lowest of the 135, in no order.

Cs Sr Cs Sr Cs Sr Cs Sr Cs Cs Cs Cs, ×4, 28.73, +28.2
Sr Cs Cs Cs Cs Sr Sr Cs Sr Cs Cs Cs, ×4, 28.49, +29.0, left the framework
Cs Cs Cs Cs Sr Cs Cs Sr Sr Sr Cs Cs, C2/m, ×1, 28.81, +14.1, left the framework
Sr Sr Cs Cs Cs Sr Cs Cs Sr Cs Cs Cs, ×4, 28.95, +28.3
Cs Cs Cs Sr Cs Sr Sr Sr Cs Cs Cs Cs, ×4, 28.47, +29.0, left the framework
Cs Cs Cs Sr Sr Sr Cs Sr Cs Cs Cs Cs, ×4, 28.99, +28.3, left the framework
Sr Cs Cs Sr Cs Cs Cs Cs Sr Cs Cs Sr, ×4, 28.85, +29.4, left the framework
Cs Sr Cs Cs Cs Sr Cs Sr Cs Cs Sr Cs, ×4, 27.68, +34.3
Sr Cs Cs Sr Cs Sr Cs Cs Cs Cs Cs Sr, ×4, 28.33, +31.8
Sr Cs Sr Sr Cs Cs Cs Sr Cs Cs Cs Cs, ×4, 29.23, +25.8
Sr Sr Cs Sr Cs Cs Cs Cs Cs Cs Sr Cs, ×4, 29.05, +29.2
Cs Cs Cs Cs Cs Sr Sr Sr Cs Sr Cs Cs, ×4, 28.34, +29.6, left the framework
Cs Sr Cs Sr Cs Cs Cs Cs Sr Sr Cs Cs, ×4, 28.82, +22.9
Sr Cs Cs Cs Cs Cs Cs Sr Sr Cs Cs Sr, ×4, 28.47, +30.4, left the framework
Cs Cs Cs Sr Cs Cs Sr Cs Sr Sr Cs Cs, ×4, 28.61, +30.2, left the framework
Sr Sr Cs Cs Cs Cs Cs Sr Cs Sr Cs Cs, ×4, 28.84, +22.8
Cs Cs Cs Sr Sr Cs Cs Cs Sr Sr Cs Cs, ×4, 28.39, +21.3, left the framework
Cs Cs Sr Sr Cs Cs Cs Sr Sr Cs Cs Cs, ×4, 29.15, +30.6, left the framework
Cs Cs Cs Sr Sr Sr Cs Cs Cs Sr Cs Cs, ×4, 28.18, +25.0, left the framework
Sr Sr Cs Cs Cs Cs Cs Sr Cs Cs Sr Cs, ×4, 28.29, +25.5
Cs Sr Cs Cs Sr Cs Sr Cs Sr Cs Cs Cs, ×4, 28.89, +27.9
Cs Cs Cs Sr Cs Sr Cs Cs Sr Cs Cs Sr, ×4, 28.61, +36.6
Cs Cs Cs Sr Cs Sr Sr Cs Cs Sr Cs Cs, ×4, 28.03, +24.1, left the framework
Sr Sr Sr Cs Cs Cs Cs Cs Sr Cs Cs Cs, ×4, 28.87, +21.8
Sr Cs Cs Sr Cs Cs Cs Sr Sr Cs Cs Cs, C2, ×2, 29.07, +34.1, left the framework
Cs Cs Cs Sr Cs Sr Cs Cs Sr Sr Cs Cs, ×4, 28.65, +31.0, left the framework
Sr Cs Cs Cs Cs Cs Cs Sr Sr Cs Sr Cs, ×4, 28.86, +35.9, left the framework
Cs Sr Cs Sr Cs Sr Cs Cs Cs Cs Cs Sr, P-1, ×2, 28.72, +27.6
Cs Cs Sr Cs Cs Sr Cs Sr Cs Cs Cs Sr, ×4, 28.64, +36.1, left the framework
Cs Sr Cs Sr Cs Cs Sr Cs Cs Sr Cs Cs, ×4, 28.48, +21.7
Cs Sr Cs Sr Cs Cs Cs Cs Sr Cs Cs Sr, ×4, 28.65, +28.0
Cs Sr Cs Cs Cs Sr Sr Cs Sr Cs Cs Cs, ×4, 28.45, +33.9, left the framework
Sr Sr Cs Cs Cs Cs Cs Sr Cs Cs Cs Sr, ×4, 28.20, +25.9
Cs Sr Cs Cs Sr Sr Cs Cs Sr Cs Cs Cs, ×4, 28.35, +28.3, left the framework
Sr Cs Cs Sr Cs Cs Cs Cs Sr Cs Sr Cs, ×4, 28.75, +29.4, left the framework
Cs Cs Cs Sr Sr Cs Sr Sr Cs Cs Cs Cs, ×4, 29.19, +28.4, left the framework
Cs Sr Cs Cs Cs Sr Cs Sr Cs Cs Cs Sr, ×4, 27.82, +26.5
Sr Cs Cs Sr Cs Sr Cs Cs Cs Sr Cs Cs, ×4, 28.25, +25.0
Cs Cs Sr Sr Cs Cs Sr Cs Cs Cs Sr Cs, ×4, 28.49, +34.6
Sr Cs Cs Cs Sr Cs Sr Cs Sr Cs Cs Cs, ×4, 28.35, +21.1
Cs Sr Cs Sr Cs Cs Sr Sr Cs Cs Cs Cs, ×4, 28.36, +20.9
Cs Cs Cs Cs Cs Sr Cs Sr Sr Sr Cs Cs, ×4, 28.93, +29.3, left the framework
Cs Cs Sr Cs Cs Sr Cs Cs Cs Sr Cs Sr, ×4, 28.88, +35.4
Sr Sr Cs Sr Cs Cs Cs Cs Cs Cs Cs Sr, ×4, 29.18, +23.0
Sr Sr Cs Cs Cs Cs Cs Cs Cs Cs Sr Sr, Cm, ×2, 29.64, +36.4
Cs Sr Cs Cs Cs Cs Sr Sr Cs Sr Cs Cs, ×4, 28.35, +20.7
Cs Sr Cs Cs Sr Cs Cs Sr Cs Sr Cs Cs, ×4, 28.98, +30.2, left the framework
Sr Sr Cs Cs Sr Sr Cs Cs Cs Cs Cs Cs, ×4, 28.00, +25.7
Cs Sr Sr Cs Cs Sr Cs Cs Sr Cs Cs Cs, ×4, 28.19, +25.0
Cs Cs Sr Cs Cs Sr Cs Sr Sr Cs Cs Cs, ×4, 28.27, +25.1, left the framework
Cs Sr Cs Sr Cs Sr Cs Cs Sr Cs Cs Cs, ×4, 28.70, +27.7
Cs Cs Cs Sr Sr Sr Cs Cs Sr Cs Cs Cs, ×4, 28.51, +30.7
Cs Cs Cs Sr Cs Cs Sr Cs Cs Sr Sr Cs, ×4, 27.81, +26.5
Sr Cs Cs Sr Cs Cs Cs Sr Cs Cs Cs Sr, ×4, 28.52, +30.2, left the framework
Sr Sr Cs Cs Cs Sr Cs Sr Cs Cs Cs Cs, ×4, 28.10, +28.0
Cs Sr Cs Cs Cs Sr Cs Cs Sr Sr Cs Cs, ×4, 29.20, +28.2, left the framework
Sr Cs Sr Sr Cs Cs Cs Cs Sr Cs Cs Cs, ×4, 28.62, +21.0
Cs Sr Cs Sr Sr Cs Sr Cs Cs Cs Cs Cs, ×4, 28.80, +29.2
Cs Cs Cs Cs Sr Sr Cs Cs Sr Sr Cs Cs, ×4, 29.17, +23.0, left the framework
Cs Cs Cs Cs Sr Sr Cs Sr Sr Cs Cs Cs, ×4, 28.75, +26.6, left the framework
Cs Cs Cs Cs Cs Cs Sr Sr Cs Sr Sr Cs, P-1, ×2, 28.33, +30.7, left the framework
Sr Sr Cs Sr Cs Sr Cs Cs Cs Cs Cs Cs, ×4, 28.72, +26.5
Cs Cs Sr Cs Cs Cs Sr Cs Sr Cs Cs Sr, ×4, 27.78, +33.8
Cs Sr Cs Sr Cs Cs Cs Sr Cs Sr Cs Cs, P-1, ×2, 28.68, +3.5
Cs Cs Cs Sr Cs Cs Cs Sr Sr Cs Cs Sr, ×4, 28.31, +30.4, left the framework
Cs Cs Cs Sr Sr Cs Cs Sr Cs Sr Cs Cs, ×4, 28.87, +21.8, left the framework
Sr Cs Cs Sr Sr Sr Cs Cs Cs Cs Cs Cs, ×4, 28.13, +27.2
Sr Cs Cs Sr Cs Sr Sr Cs Cs Cs Cs Cs, ×4, 28.22, +34.4
Cs Cs Cs Sr Cs Cs Sr Sr Cs Sr Cs Cs, ×4, 28.44, +19.5
Cs Sr Cs Cs Cs Sr Cs Sr Sr Cs Cs Cs, ×4, 27.97, +32.2, left the framework
Sr Sr Cs Cs Cs Sr Cs Cs Cs Sr Cs Cs, ×4, 29.13, +28.3
Cs Cs Cs Sr Cs Sr Cs Sr Cs Cs Cs Sr, ×4, 28.47, +29.0, left the framework
Sr Sr Cs Cs Cs Cs Cs Cs Sr Cs Sr Cs, ×4, 29.08, +30.3
Sr Cs Sr Cs Cs Cs Cs Sr Sr Cs Cs Cs, ×4, 28.60, +21.1, left the framework
Sr Cs Cs Cs Cs Sr Cs Cs Sr Cs Cs Sr, ×4, 28.50, +29.0
Cs Cs Cs Sr Cs Sr Cs Sr Cs Sr Cs Cs, ×4, 28.48, +21.7
Cs Sr Cs Cs Cs Cs Sr Sr Sr Cs Cs Cs, ×4, 28.88, +33.5, left the framework
Sr Cs Cs Sr Sr Cs Sr Cs Cs Cs Cs Cs, ×4, 28.02, +25.5
Cs Cs Cs Sr Cs Cs Cs Sr Sr Cs Sr Cs, ×4, 28.64, +31.1, left the framework
Sr Sr Cs Sr Cs Cs Sr Cs Cs Cs Cs Cs, ×4, 28.70, +30.8
Cs Sr Sr Sr Cs Cs Cs Cs Sr Cs Cs Cs, ×4, 28.39, +21.3
Cs Cs Cs Cs Sr Cs Sr Sr Sr Cs Cs Cs, ×4, 28.72, +30.8, left the framework
Cs Cs Sr Cs Sr Sr Cs Cs Cs Cs Sr Cs, ×4, 28.33, +33.1, left the framework
Cs Sr Cs Sr Cs Cs Cs Sr Cs Cs Cs Sr, ×4, 29.01, +27.4
Sr Sr Cs Cs Cs Cs Cs Cs Sr Cs Cs Sr, ×4, 29.21, +28.3, left the framework
Cs Sr Cs Cs Cs Sr Sr Sr Cs Cs Cs Cs, ×4, 27.63, +29.0
Cs Cs Cs Sr Sr Cs Sr Cs Sr Cs Cs Cs, ×4, 28.31, +26.0, left the framework
Sr Cs Cs Sr Cs Cs Cs Sr Cs Cs Sr Cs, ×4, 28.60, +30.3, left the framework
Sr Sr Cs Cs Sr Cs Cs Sr Cs Cs Cs Cs, Cm, ×2, 29.23, +36.4
Cs Sr Sr Cs Cs Cs Cs Sr Sr Cs Cs Cs, C2, ×2, 28.11, +22.1
Sr Cs Sr Cs Cs Sr Cs Cs Cs Cs Cs Sr, P-1, ×2, 29.02, +30.9
Cs Sr Cs Sr Cs Cs Sr Cs Sr Cs Cs Cs, ×4, 28.79, +28.5
Cs Cs Cs Cs Sr Cs Sr Cs Sr Cs Sr Cs, P-1, ×2, 28.61, +27.3, left the framework
Sr Cs Cs Cs Sr Cs Sr Sr Cs Cs Cs Cs, ×4, 27.78, +32.5, left the framework
Cs Sr Cs Sr Sr Cs Cs Cs Sr Cs Cs Cs, P-1, ×2, 29.45, +31.7
Sr Sr Sr Sr Cs Cs Cs Cs Cs Cs Cs Cs, C2/m, ×1, 28.79, +14.1
Cs Sr Cs Sr Cs Sr Sr Cs Cs Cs Cs Cs, ×4, 28.89, +30.7
Cs Sr Cs Cs Sr Cs Cs Cs Sr Sr Cs Cs, ×4, 29.34, +25.5, left the framework
Sr Cs Cs Sr Cs Cs Cs Sr Cs Sr Cs Cs, ×4, 28.61, +21.1
Cs Sr Cs Cs Cs Cs Sr Cs Sr Sr Cs Cs, ×4, 29.46, +30.4, left the framework

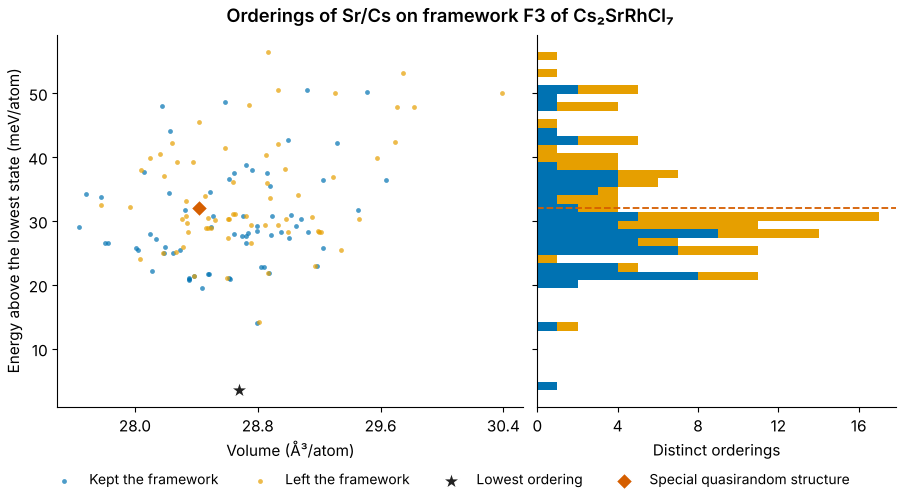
The 135 distinct orderings of Sr/Cs in the 44-atom cell of framework F3 lie from +3.5 to +56.5 meV/atom once relaxed. The special quasirandom structure lies at +32.1. The mean over all arrangements is +31.6. In 67 the atoms left the framework.
